# Optical properties: SrVPo3, polymorph S1

The nominal charges in SrVPo3 are Sr +2, V +4 and Po -2.

It is one ordered structure, in space group P1.

### Set-up

The cell has 20 atoms, and these vectors in Å, which fix the axes x, y and z and all fractional coordinates: a₁ = (6.8682, 0.0000, 0.0000); a₂ = (0.0053, 7.0498, 0.0000); a₃ = (2.3755, 1.7688, 13.7885). The ground state is that of r²SCAN+rVV10 in VASP, at 600 eV on a 5×5×3 mesh, with 308 valence electrons. A Hubbard U − J of 2.2 eV on the d shell of V is added, as calculated in VASP for this composition, chosen within the range tried to match HSE06's moment, and the structure is kept as it was relaxed, without a U and with the relaxation's own spins. That relaxation ended with no gap. The spins are all parallel, as in the lowest of the calculated collinear orders that fit a cell of 20 atoms, though those were compared in another arrangement of the atoms.

```
       N       E                     dE             d eps       ncg     rms          rms(c)
DAV:   1     0.994924236346E+04    0.99492E+04   -0.13138E+05 39576   0.492E+03
DAV:   2     0.301162815408E+04   -0.69376E+04   -0.66476E+04 34808   0.224E+03
DAV:   3     0.909513716751E+02   -0.29207E+04   -0.28579E+04 43552   0.944E+02
DAV:   4    -0.777287593674E+03   -0.86824E+03   -0.83935E+03 53488   0.610E+02
DAV:   5    -0.937734653319E+03   -0.16045E+03   -0.15394E+03 53504   0.272E+02
DAV:   6    -0.962158948818E+03   -0.24424E+02   -0.23761E+02 53488   0.145E+02    0.956E+01
DAV:   7    -0.849587546793E+03    0.11257E+03   -0.14148E+02 43248   0.936E+01    0.152E+01
DAV:   8    -0.854141135317E+03   -0.45536E+01   -0.41423E+01 52800   0.460E+01    0.172E+01
DAV:   9    -0.854657782415E+03   -0.51665E+00   -0.90952E+00 50536   0.252E+01    0.130E+01
DAV:  10    -0.855557688134E+03   -0.89991E+00   -0.64549E+00 50216   0.154E+01    0.812E+00
DAV:  11    -0.855335117389E+03    0.22257E+00   -0.35146E+00 50640   0.116E+01    0.400E+00
DAV:  12    -0.855560189554E+03   -0.22507E+00   -0.91282E-01 48608   0.495E+00    0.301E+00
DAV:  13    -0.855635470832E+03   -0.75281E-01   -0.22446E-01 49624   0.292E+00    0.216E+00
DAV:  14    -0.855719444330E+03   -0.83973E-01   -0.29102E-01 47456   0.397E+00    0.816E-01
DAV:  15    -0.855738338510E+03   -0.18894E-01   -0.76648E-02 50328   0.177E+00    0.720E-01
DAV:  16    -0.855745832790E+03   -0.74943E-02   -0.19627E-02 44368   0.111E+00    0.581E-01
DAV:  17    -0.855751095154E+03   -0.52624E-02   -0.12593E-02 48144   0.716E-01    0.395E-01
DAV:  18    -0.855753258599E+03   -0.21634E-02   -0.50062E-03 49592   0.449E-01    0.171E-01
DAV:  19    -0.855754055111E+03   -0.79651E-03   -0.22002E-03 44912   0.258E-01    0.126E-01
DAV:  20    -0.855754422001E+03   -0.36689E-03   -0.14536E-03 42224   0.259E-01    0.127E-01
DAV:  21    -0.855754662388E+03   -0.24039E-03   -0.63430E-04 42976   0.170E-01    0.664E-02
DAV:  22    -0.855754800301E+03   -0.13791E-03   -0.26297E-04 34488   0.102E-01    0.512E-02
DAV:  23    -0.855754934404E+03   -0.13410E-03   -0.29228E-04 34048   0.102E-01    0.465E-02
DAV:  24    -0.855755054749E+03   -0.12035E-03   -0.33182E-04 32560   0.100E-01    0.400E-02
DAV:  25    -0.855755178485E+03   -0.12374E-03   -0.46040E-04 32472   0.119E-01    0.317E-02
DAV:  26    -0.855755291187E+03   -0.11270E-03   -0.54727E-04 33656   0.121E-01    0.279E-02
DAV:  27    -0.855755377096E+03   -0.85909E-04   -0.63097E-04 33120   0.134E-01    0.238E-02
DAV:  28    -0.855755436721E+03   -0.59625E-04   -0.29260E-04 33224   0.840E-02    0.205E-02
DAV:  29    -0.855755467421E+03   -0.30700E-04   -0.24322E-04 29352   0.911E-02    0.155E-02
DAV:  30    -0.855755492605E+03   -0.25184E-04   -0.15744E-04 30648   0.596E-02    0.134E-02
DAV:  31    -0.855755507927E+03   -0.15322E-04   -0.94062E-05 25952   0.589E-02    0.106E-02
DAV:  32    -0.855755523318E+03   -0.15391E-04   -0.11744E-04 28568   0.536E-02    0.986E-03
DAV:  33    -0.855755531311E+03   -0.79932E-05   -0.49697E-05 25264   0.460E-02    0.907E-03
DAV:  34    -0.855755537722E+03   -0.64110E-05   -0.41333E-05 23896   0.361E-02    0.678E-03
DAV:  35    -0.855755541813E+03   -0.40901E-05   -0.27230E-05 21120   0.383E-02
   1 F= -.85575554E+03 E0= -.85573867E+03  d E =-.337381E-01  mag=     7.1115
```

Its density was then held while many empty bands were found on other meshes. ε₂ is the sum of the squared dipoles of all the vertical transitions at each energy, broadened by Gaussians of 0.2 eV, and ε₁ follows from it by the Kramers–Kronig relation. This treats electrons and holes as independent, so it has no excitons, no local fields and no transitions that need a phonon. These are the optical run's main settings.

```
ENCUT = 600
NBANDS = 352
ISMEAR = 0
SIGMA = 0.2
ISPIN = 2
LDAU = True
LDAUL = 2 -1 -1
LDAUU = 2.2 0.0 0.0
METAGGA = R2SCAN
LUSE_VDW = True
BPARAM = 11.95
CPARAM = 0.0093
ICHARG = 11
LOPTICS = True
OMEGAMAX = 120
NEDOS = 12001
CSHIFT = 0.01
```

### Convergence

Bands cross the Fermi level, so there is no gap, and the free electrons screen light with a plasma energy ωp, which their velocities at the Fermi level set. A run is complete up to its top band's lowest level, measured from the Fermi level, and VASP rounds the number of bands up to suit its processors.

On the 2×2×2 mesh VASP gives this tensor of ωp², in eV²:

```
 plasma frequency squared (from intraband transitions)
       0.000       0.000      -0.000
       0.000       0.000       0.000
      -0.000       0.000       0.000
```

On the 3×3×2 mesh VASP gives this tensor of ωp², in eV²:

```
 plasma frequency squared (from intraband transitions)
       2.269      -0.570      -0.315
      -0.570       8.936       0.074
      -0.315       0.074       0.870
```

On the 4×3×2 mesh VASP gives this tensor of ωp², in eV²:

```
 plasma frequency squared (from intraband transitions)
       2.575      -0.085      -0.265
      -0.085       7.611       0.050
      -0.265       0.050       1.047
```

| Mesh | Distinct points | Bands | Complete to (eV) | ωp² along x (eV²) | Along y | Along z |
| --- | --- | --- | --- | --- | --- | --- |
| 2×2×2 | 8 | 352 | 20.81 | 0.00 | 0.00 | 0.00 |
| 3×3×2 | 10 | 352 | 21.24 | 2.27 | 8.94 | 0.87 |
| 4×3×2 | 14 | 352 | 21.27 | 2.58 | 7.61 | 1.05 |

A metal's sums are rough, so the meshes are averaged. Symmetry cancels the velocity at every point of the 2×2×2 mesh, so its ωp² is left out of the mean, and it takes the others'. The free electrons add −ωp² / (ω (ω + iγ)) to the tensor, with an assumed damping γ of 0.1 eV. VASP's mean ωp² is 3.885 eV², whose root is 1.97 eV. That is rough, and its filling is smeared by 0.2 eV. The calculation of the carriers, which interpolates the bands to a far denser mesh, gave principal plasma energies of 1.348, 1.471 and 2.505 eV. Those are used from here on, along their own axes: 1.348 eV along (0.23, -0.02, 0.97), 1.471 eV along (0.97, 0.01, -0.23) and 2.505 eV along (0.00, 1.00, 0.02).

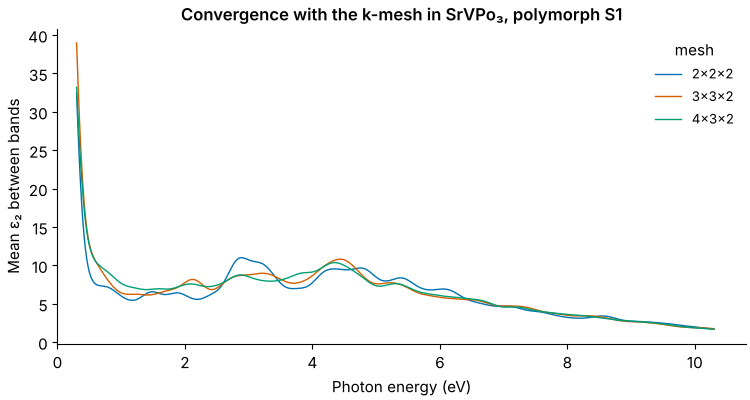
The mean ε₂ of transitions between bands on each k-mesh, as calculated, with no shift and no further smoothing.

### The spectrum

 These are rows of VASP's imaginary part, every 0.1 eV and then every 0.5, on the 4×3×2 mesh, which has only the transitions between bands.

```
  frequency dependent IMAGINARY DIELECTRIC FUNCTION (independent particle, no local field effects) density-density
     E(ev)      X         Y         Z
    0.100000   12.513305   94.176967   12.161415
    0.200000   16.819224  109.178022   16.960250
    0.300000   14.572011   69.570228   15.446152
    0.400000   12.329473   32.295261   12.666077
    0.500000   12.205400   14.497050   11.095405
    0.600000   12.254529    8.712917   10.545818
    0.700000   11.314519    7.447942   10.388378
    0.800000    9.830066    7.312097   10.090855
    0.900000    8.450119    7.178705    9.366726
    1.000000    7.470988    6.950212    8.590718
    1.100000    6.947460    6.643322    8.281064
    1.200000    6.761178    6.242246    8.294267
    1.300000    6.731125    6.079630    7.982255
    1.400000    6.782437    6.633091    7.139799
    1.500000    6.826736    7.752484    6.188843
    1.600000    6.787184    8.639462    5.471742
    1.700000    6.810759    8.925320    5.028519
    1.800000    6.978115    9.166976    4.821315
    1.900000    6.969873    9.936746    4.814715
    2.000000    6.461117   11.071829    4.972414
    2.100000    5.647886   11.902836    5.218997
    2.200000    5.063132   11.879525    5.446922
    2.300000    5.010721   11.179546    5.657518
    2.400000    5.393391   10.462970    5.908203
    2.500000    6.062447   10.045521    6.165162
    2.600000    7.091758    9.793403    6.415746
    2.700000    8.462155    9.544722    6.709915
    2.800000    9.654066    9.287463    7.017148
    2.900000   10.007331    9.031936    7.220624
    3.000000    9.525409    8.782848    7.288075
    3.100000    8.814819    8.624275    7.293665
    3.200000    8.351488    8.545715    7.264393
    3.300000    8.296266    8.309343    7.273761
    3.400000    8.608723    7.803832    7.495101
    3.500000    8.993823    7.369414    7.923887
    3.600000    9.127904    7.521758    8.371429
    3.700000    9.014949    8.317148    8.698631
    3.800000    8.863427    9.182148    8.828881
    3.900000    8.837429    9.527074    8.818840
    4.000000    9.164120    9.413783    8.847875
    4.100000   10.030160    9.433892    8.902626
    4.200000   11.171584    9.861527    8.840250
    4.300000   11.909939   10.306065    8.759740
    4.400000   11.704077   10.402982    8.873663
    4.500000   10.606746   10.279624    9.121643
    4.600000    9.172536   10.145231    9.247712
    4.700000    7.975690    9.853607    9.113719
    4.800000    7.247027    9.130533    8.725576
    4.900000    6.946785    8.120347    8.177547
    5.000000    7.002412    7.374540    7.676970
    5.100000    7.300572    7.255525    7.405441
    5.200000    7.609192    7.562000    7.366615
    5.300000    7.694170    7.746754    7.459093
    5.400000    7.493066    7.444812    7.572674
    5.500000    7.127157    6.783167    7.590207
    5.600000    6.806252    6.129926    7.429245
    5.700000    6.678097    5.685087    7.142453
    5.800000    6.666805    5.432072    6.885727
    5.900000    6.585176    5.292020    6.728946
    6.000000    6.408186    5.197292    6.617677
    6.100000    6.257945    5.104942    6.524653
    6.200000    6.168927    5.023358    6.467196
    6.300000    6.061427    4.993146    6.390281
    6.400000    5.911171    5.003663    6.245577
    6.500000    5.764529    4.969470    6.131159
    6.600000    5.617410    4.811833    6.130968
    6.700000    5.396973    4.531393    6.105403
    6.800000    5.086770    4.209120    5.854832
    6.900000    4.799023    3.986770    5.445321
    7.000000    4.639855    3.986697    5.123205
    7.100000    4.575002    4.159272    4.994625
    7.200000    4.493031    4.269378    4.988875
    7.300000    4.342227    4.124940    4.993697
    7.400000    4.180092    3.787839    4.940380
    7.500000    4.078827    3.483910    4.813704
    7.600000    4.034842    3.332495    4.608804
    7.700000    4.027643    3.263799    4.356493
    7.800000    4.064113    3.169528    4.133081
    7.900000    4.125398    3.023794    3.960888
    8.000000    4.174555    2.888298    3.811551
    8.100000    4.170106    2.839905    3.682966
    8.200000    4.050054    2.889673    3.575238
    8.300000    3.817007    2.983797    3.463947
    8.400000    3.562711    3.049570    3.339470
    8.500000    3.360311    3.024703    3.224959
    8.600000    3.217560    2.890016    3.143612
    8.700000    3.104273    2.702775    3.092058
    8.800000    2.989414    2.556259    3.051615
    8.900000    2.867072    2.486333    3.023344
    9.000000    2.756920    2.454186    3.007908
    9.100000    2.686648    2.403157    2.973457
    9.200000    2.661485    2.304497    2.912900
    9.300000    2.657068    2.167143    2.857275
    9.400000    2.634435    2.014310    2.805324
    9.500000    2.570687    1.861466    2.719774
    9.600000    2.479826    1.719418    2.583028
    9.700000    2.381281    1.601233    2.423300
    9.800000    2.273835    1.519503    2.287532
    9.900000    2.152397    1.470455    2.198023
   10.000000    2.027604    1.439794    2.144025
   10.100000    1.912228    1.427054    2.095493
   10.200000    1.800158    1.425900    2.032794
   10.300000    1.687764    1.411097    1.965343
   10.500000    1.497238    1.348440    1.836222
   11.000000    1.361750    1.498507    1.451559
   11.500000    1.286169    1.838908    1.356335
   12.000000    1.138567    1.379695    1.244437
   12.500000    0.966988    0.958050    0.988807
   13.000000    0.711882    0.815981    0.784686
   13.500000    0.699082    0.721943    0.716305
   14.000000    0.600861    0.674616    0.630519
   14.500000    0.588451    0.523312    0.493149
   15.000000    0.554767    0.453371    0.463507
   15.500000    0.478436    0.427566    0.420191
   16.000000    0.388310    0.401752    0.377575
   16.500000    0.361754    0.431232    0.356843
   17.000000    0.332717    0.406555    0.327410
   17.500000    0.290130    0.318594    0.288686
   18.000000    0.249009    0.257373    0.262180
   18.500000    0.212698    0.239832    0.262210
   19.000000    0.208091    0.247483    0.239453
   19.500000    0.182931    0.216376    0.229529
   20.000000    0.208944    0.222514    0.269402
   20.500000    0.211105    0.222452    0.266322
```

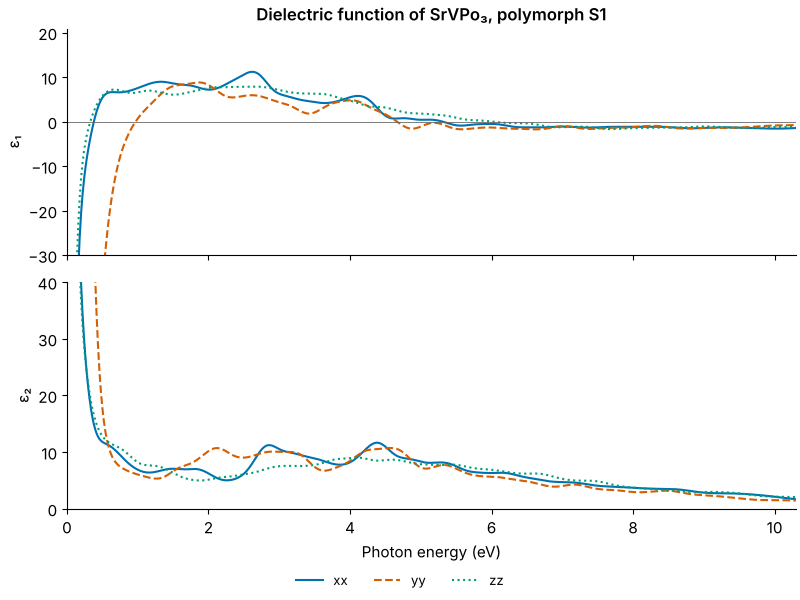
The real (top) and imaginary (bottom) diagonal parts of the dielectric tensor from independent transitions in r²SCAN+rVV10+U, with the free electrons' term. It is drawn from 0.1 eV, with the scales cut.

The table gives the tensor that results, in the axes above, each value as a mean over 0.02 eV. The complex index is n + ik = √ε, the absorption coefficient is α = 4πk/λ, and the reflectance face on is |(√ε − 1)/(√ε + 1)|². In the table n, k and α are those of the mean of the tensor's diagonal, and R is the mean over its three principal polarisations.

| Energy (eV) | ε₁ xx | ε₁ yy | ε₁ zz | ε₂ xx | ε₂ yy | ε₂ zz | n | k | α (1/µm) | R (%) |
| --- | --- | --- | --- | --- | --- | --- | --- | --- | --- | --- |
| 0.2 | -20.58 | -98.39 | -12.66 | 39.77 | 187.85 | 36.71 | 5.223 | 8.435 | 17.10 | 76.5 |
| 0.3 | -6.29 | -88.00 | -1.71 | 21.46 | 95.30 | 22.05 | 3.483 | 6.643 | 20.20 | 68.2 |
| 0.4 | 1.23 | -62.93 | 3.07 | 13.98 | 40.53 | 15.63 | 2.338 | 5.001 | 20.27 | 60.3 |
| 0.5 | 5.37 | -37.34 | 5.77 | 11.80 | 17.85 | 12.83 | 1.988 | 3.562 | 18.05 | 56.0 |
| 0.6 | 6.58 | -20.77 | 6.99 | 11.13 | 10.45 | 11.64 | 2.113 | 2.620 | 15.93 | 53.4 |
| 0.7 | 6.61 | -11.16 | 7.20 | 10.13 | 8.02 | 11.02 | 2.307 | 2.107 | 14.95 | 49.2 |
| 0.8 | 6.66 | -5.46 | 6.80 | 8.84 | 7.04 | 10.30 | 2.428 | 1.797 | 14.57 | 42.9 |
| 0.9 | 7.01 | -1.83 | 6.45 | 7.70 | 6.47 | 9.21 | 2.508 | 1.554 | 14.17 | 36.3 |
| 1.0 | 7.54 | 0.69 | 6.60 | 6.89 | 6.04 | 8.20 | 2.603 | 1.353 | 13.72 | 31.6 |
| 1.1 | 8.15 | 2.59 | 6.92 | 6.45 | 5.69 | 7.73 | 2.716 | 1.219 | 13.60 | 29.6 |
| 1.2 | 8.68 | 4.21 | 6.94 | 6.41 | 5.39 | 7.63 | 2.816 | 1.149 | 13.98 | 29.1 |
| 1.3 | 8.96 | 5.78 | 6.62 | 6.64 | 5.34 | 7.45 | 2.893 | 1.120 | 14.75 | 29.5 |
| 1.4 | 8.89 | 7.15 | 6.24 | 6.94 | 5.79 | 6.99 | 2.945 | 1.116 | 15.84 | 30.0 |
| 1.5 | 8.59 | 7.98 | 6.07 | 7.06 | 6.61 | 6.34 | 2.968 | 1.123 | 17.08 | 30.2 |
| 1.6 | 8.37 | 8.27 | 6.19 | 6.98 | 7.31 | 5.71 | 2.977 | 1.120 | 18.16 | 30.1 |
| 1.7 | 8.24 | 8.45 | 6.51 | 6.96 | 7.76 | 5.28 | 2.995 | 1.113 | 19.17 | 30.2 |
| 1.8 | 7.94 | 8.74 | 6.88 | 7.03 | 8.32 | 5.05 | 3.020 | 1.125 | 20.53 | 30.5 |
| 1.9 | 7.46 | 8.78 | 7.26 | 6.82 | 9.22 | 4.98 | 3.029 | 1.157 | 22.28 | 30.8 |
| 2.0 | 7.19 | 8.24 | 7.60 | 6.23 | 10.17 | 5.13 | 3.015 | 1.190 | 24.12 | 31.0 |
| 2.1 | 7.40 | 7.17 | 7.74 | 5.53 | 10.69 | 5.39 | 2.982 | 1.207 | 25.70 | 31.1 |
| 2.2 | 8.03 | 6.06 | 7.73 | 5.08 | 10.46 | 5.56 | 2.949 | 1.193 | 26.60 | 31.1 |
| 2.3 | 8.86 | 5.49 | 7.77 | 5.04 | 9.75 | 5.67 | 2.951 | 1.156 | 26.95 | 31.1 |
| 2.4 | 9.72 | 5.52 | 7.84 | 5.38 | 9.17 | 5.85 | 2.997 | 1.135 | 27.60 | 31.3 |
| 2.5 | 10.60 | 5.79 | 7.84 | 6.17 | 9.02 | 6.06 | 3.067 | 1.155 | 29.26 | 32.0 |
| 2.6 | 11.18 | 5.94 | 7.85 | 7.66 | 9.23 | 6.27 | 3.137 | 1.231 | 32.43 | 33.1 |
| 2.7 | 10.79 | 5.82 | 7.86 | 9.60 | 9.62 | 6.57 | 3.163 | 1.359 | 37.20 | 34.2 |
| 2.8 | 9.21 | 5.41 | 7.75 | 11.00 | 9.96 | 6.97 | 3.113 | 1.495 | 42.43 | 35.1 |
| 2.9 | 7.37 | 4.86 | 7.46 | 11.14 | 10.08 | 7.31 | 3.010 | 1.580 | 46.43 | 35.3 |
| 3.0 | 6.27 | 4.36 | 7.09 | 10.52 | 10.05 | 7.51 | 2.913 | 1.606 | 48.84 | 35.1 |
| 3.1 | 5.78 | 3.90 | 6.76 | 10.06 | 10.02 | 7.57 | 2.846 | 1.620 | 50.89 | 34.9 |
| 3.2 | 5.34 | 3.24 | 6.50 | 9.81 | 9.99 | 7.56 | 2.779 | 1.641 | 53.22 | 34.8 |
| 3.3 | 4.92 | 2.39 | 6.37 | 9.49 | 9.56 | 7.54 | 2.695 | 1.644 | 55.00 | 34.6 |
| 3.4 | 4.65 | 1.84 | 6.31 | 9.17 | 8.54 | 7.59 | 2.619 | 1.610 | 55.47 | 33.9 |
| 3.5 | 4.41 | 2.08 | 6.29 | 8.89 | 7.39 | 7.73 | 2.581 | 1.551 | 55.02 | 32.8 |
| 3.6 | 4.21 | 2.91 | 6.24 | 8.53 | 6.76 | 8.02 | 2.590 | 1.501 | 54.75 | 31.8 |
| 3.7 | 4.23 | 3.77 | 6.02 | 8.12 | 6.81 | 8.43 | 2.622 | 1.485 | 55.68 | 31.6 |
| 3.8 | 4.51 | 4.31 | 5.57 | 7.83 | 7.23 | 8.74 | 2.652 | 1.496 | 57.60 | 31.8 |
| 3.9 | 4.97 | 4.63 | 5.12 | 7.80 | 7.76 | 8.84 | 2.684 | 1.515 | 59.90 | 32.3 |
| 4.0 | 5.49 | 4.81 | 4.73 | 8.19 | 8.45 | 8.94 | 2.730 | 1.561 | 63.31 | 33.2 |
| 4.1 | 5.79 | 4.64 | 4.25 | 9.05 | 9.36 | 9.02 | 2.763 | 1.655 | 68.78 | 34.7 |
| 4.2 | 5.52 | 3.95 | 3.73 | 10.23 | 10.13 | 8.89 | 2.747 | 1.775 | 75.56 | 36.1 |
| 4.3 | 4.46 | 3.07 | 3.43 | 11.31 | 10.45 | 8.61 | 2.685 | 1.885 | 82.16 | 37.2 |
| 4.4 | 2.80 | 2.36 | 3.35 | 11.63 | 10.53 | 8.48 | 2.592 | 1.971 | 87.89 | 38.1 |
| 4.5 | 1.34 | 1.66 | 3.18 | 10.95 | 10.66 | 8.58 | 2.483 | 2.026 | 92.42 | 38.8 |
| 4.6 | 0.73 | 0.72 | 2.81 | 9.85 | 10.71 | 8.66 | 2.373 | 2.052 | 95.69 | 39.1 |
| 4.7 | 0.75 | -0.40 | 2.36 | 9.12 | 10.36 | 8.54 | 2.268 | 2.059 | 98.10 | 39.3 |
| 4.8 | 0.76 | -1.31 | 2.03 | 8.86 | 9.41 | 8.28 | 2.163 | 2.046 | 99.53 | 39.3 |
| 4.9 | 0.56 | -1.55 | 1.88 | 8.64 | 8.18 | 8.00 | 2.071 | 1.998 | 99.22 | 38.8 |
| 5.0 | 0.43 | -1.10 | 1.82 | 8.31 | 7.29 | 7.85 | 2.026 | 1.929 | 97.74 | 37.6 |
| 5.1 | 0.45 | -0.48 | 1.72 | 8.11 | 7.09 | 7.79 | 2.031 | 1.887 | 97.53 | 36.6 |
| 5.2 | 0.38 | -0.25 | 1.59 | 8.13 | 7.40 | 7.75 | 2.044 | 1.899 | 100.06 | 36.7 |
| 5.3 | 0.06 | -0.58 | 1.46 | 8.17 | 7.70 | 7.74 | 2.023 | 1.945 | 104.48 | 37.6 |
| 5.4 | -0.42 | -1.19 | 1.24 | 7.97 | 7.59 | 7.78 | 1.957 | 1.988 | 108.82 | 38.7 |
| 5.5 | -0.80 | -1.62 | 0.90 | 7.50 | 7.07 | 7.75 | 1.864 | 1.996 | 111.25 | 39.2 |
| 5.6 | -0.87 | -1.70 | 0.56 | 6.93 | 6.49 | 7.55 | 1.782 | 1.961 | 111.30 | 39.0 |
| 5.7 | -0.71 | -1.58 | 0.38 | 6.56 | 6.06 | 7.27 | 1.736 | 1.911 | 110.38 | 38.1 |
| 5.8 | -0.57 | -1.42 | 0.30 | 6.41 | 5.82 | 7.08 | 1.717 | 1.874 | 110.18 | 37.4 |
| 5.9 | -0.52 | -1.31 | 0.20 | 6.33 | 5.71 | 6.99 | 1.706 | 1.858 | 111.12 | 37.0 |
| 6.0 | -0.51 | -1.31 | 0.03 | 6.30 | 5.66 | 6.88 | 1.690 | 1.858 | 112.96 | 37.0 |
| 6.1 | -0.60 | -1.41 | -0.14 | 6.34 | 5.57 | 6.71 | 1.663 | 1.866 | 115.36 | 37.4 |
| 6.2 | -0.85 | -1.52 | -0.26 | 6.31 | 5.38 | 6.52 | 1.621 | 1.872 | 117.63 | 37.8 |
| 6.3 | -1.12 | -1.56 | -0.32 | 6.09 | 5.17 | 6.34 | 1.573 | 1.864 | 119.03 | 38.0 |
| 6.4 | -1.25 | -1.58 | -0.33 | 5.77 | 5.00 | 6.22 | 1.534 | 1.846 | 119.75 | 37.9 |
| 6.5 | -1.27 | -1.65 | -0.38 | 5.51 | 4.83 | 6.19 | 1.503 | 1.832 | 120.72 | 38.0 |
| 6.6 | -1.28 | -1.71 | -0.53 | 5.29 | 4.58 | 6.22 | 1.468 | 1.826 | 122.14 | 38.2 |
| 6.7 | -1.28 | -1.68 | -0.82 | 5.07 | 4.26 | 6.15 | 1.424 | 1.813 | 123.13 | 38.3 |
| 6.8 | -1.23 | -1.49 | -1.10 | 4.87 | 3.99 | 5.91 | 1.380 | 1.783 | 122.90 | 37.9 |
| 6.9 | -1.13 | -1.22 | -1.24 | 4.75 | 3.89 | 5.57 | 1.358 | 1.744 | 121.93 | 36.9 |
| 7.0 | -1.09 | -1.02 | -1.23 | 4.71 | 4.02 | 5.27 | 1.357 | 1.719 | 121.97 | 36.2 |
| 7.1 | -1.13 | -1.07 | -1.17 | 4.68 | 4.22 | 5.08 | 1.354 | 1.720 | 123.77 | 36.3 |
| 7.2 | -1.22 | -1.33 | -1.11 | 4.59 | 4.25 | 4.98 | 1.330 | 1.730 | 126.27 | 36.9 |
| 7.3 | -1.31 | -1.57 | -1.12 | 4.42 | 4.04 | 4.96 | 1.292 | 1.732 | 128.15 | 37.6 |
| 7.4 | -1.32 | -1.63 | -1.24 | 4.22 | 3.73 | 4.94 | 1.250 | 1.720 | 129.00 | 37.9 |
| 7.5 | -1.26 | -1.54 | -1.44 | 4.06 | 3.49 | 4.83 | 1.214 | 1.700 | 129.19 | 37.8 |
| 7.6 | -1.19 | -1.43 | -1.62 | 3.96 | 3.37 | 4.59 | 1.184 | 1.678 | 129.23 | 37.6 |
| 7.7 | -1.15 | -1.37 | -1.67 | 3.90 | 3.31 | 4.28 | 1.157 | 1.654 | 129.10 | 37.4 |
| 7.8 | -1.15 | -1.36 | -1.61 | 3.85 | 3.22 | 4.02 | 1.133 | 1.630 | 128.84 | 37.2 |
| 7.9 | -1.16 | -1.34 | -1.52 | 3.78 | 3.08 | 3.85 | 1.112 | 1.604 | 128.46 | 36.9 |
| 8.0 | -1.16 | -1.23 | -1.45 | 3.70 | 2.94 | 3.73 | 1.097 | 1.576 | 127.78 | 36.3 |
| 8.1 | -1.15 | -1.08 | -1.40 | 3.63 | 2.90 | 3.62 | 1.092 | 1.550 | 127.25 | 35.6 |
| 8.2 | -1.14 | -0.97 | -1.37 | 3.57 | 2.96 | 3.53 | 1.093 | 1.534 | 127.51 | 35.0 |
| 8.3 | -1.13 | -0.95 | -1.35 | 3.53 | 3.07 | 3.44 | 1.094 | 1.530 | 128.69 | 34.9 |
| 8.4 | -1.15 | -1.04 | -1.33 | 3.51 | 3.17 | 3.35 | 1.089 | 1.536 | 130.77 | 35.2 |
| 8.5 | -1.21 | -1.23 | -1.31 | 3.50 | 3.18 | 3.27 | 1.070 | 1.548 | 133.39 | 36.0 |
| 8.6 | -1.31 | -1.44 | -1.30 | 3.44 | 3.05 | 3.18 | 1.036 | 1.556 | 135.64 | 37.0 |
| 8.7 | -1.42 | -1.53 | -1.28 | 3.33 | 2.82 | 3.07 | 0.992 | 1.548 | 136.48 | 37.7 |
| 8.8 | -1.48 | -1.51 | -1.22 | 3.15 | 2.60 | 2.96 | 0.954 | 1.521 | 135.67 | 37.9 |
| 8.9 | -1.47 | -1.44 | -1.12 | 2.97 | 2.47 | 2.91 | 0.935 | 1.489 | 134.27 | 37.4 |
| 9.0 | -1.40 | -1.40 | -1.06 | 2.84 | 2.39 | 2.94 | 0.929 | 1.466 | 133.71 | 36.9 |
| 9.1 | -1.33 | -1.39 | -1.09 | 2.77 | 2.32 | 2.98 | 0.922 | 1.456 | 134.31 | 36.9 |
| 9.2 | -1.28 | -1.40 | -1.17 | 2.73 | 2.22 | 2.96 | 0.908 | 1.452 | 135.37 | 37.2 |
| 9.3 | -1.27 | -1.40 | -1.24 | 2.72 | 2.09 | 2.90 | 0.888 | 1.446 | 136.32 | 37.6 |
| 9.4 | -1.30 | -1.37 | -1.31 | 2.70 | 1.95 | 2.82 | 0.865 | 1.439 | 137.11 | 38.1 |
| 9.5 | -1.35 | -1.31 | -1.38 | 2.65 | 1.82 | 2.71 | 0.838 | 1.430 | 137.70 | 38.7 |
| 9.6 | -1.40 | -1.24 | -1.42 | 2.59 | 1.71 | 2.56 | 0.807 | 1.416 | 137.73 | 39.1 |
| 9.7 | -1.45 | -1.14 | -1.41 | 2.50 | 1.60 | 2.40 | 0.778 | 1.392 | 136.90 | 39.3 |
| 9.8 | -1.50 | -1.02 | -1.34 | 2.39 | 1.54 | 2.25 | 0.756 | 1.364 | 135.47 | 39.0 |
| 9.9 | -1.54 | -0.92 | -1.25 | 2.27 | 1.52 | 2.17 | 0.742 | 1.337 | 134.18 | 38.4 |
| 10.0 | -1.56 | -0.86 | -1.18 | 2.12 | 1.52 | 2.14 | 0.731 | 1.316 | 133.41 | 38.0 |
| 10.1 | -1.55 | -0.82 | -1.15 | 1.96 | 1.50 | 2.13 | 0.718 | 1.299 | 133.00 | 37.9 |
| 10.2 | -1.50 | -0.79 | -1.16 | 1.81 | 1.48 | 2.10 | 0.701 | 1.281 | 132.48 | 38.1 |
| 10.5 | -1.25 | -0.65 | -1.20 | 1.51 | 1.34 | 1.90 | 0.654 | 1.209 | 128.66 | 37.5 |
| 11.0 | -0.94 | -0.38 | -1.00 | 1.33 | 1.42 | 1.48 | 0.647 | 1.091 | 121.67 | 33.8 |
| 11.5 | -0.73 | -0.49 | -0.83 | 1.17 | 1.47 | 1.35 | 0.637 | 1.043 | 121.61 | 32.7 |
| 12.0 | -0.60 | -0.62 | -0.72 | 1.05 | 1.21 | 1.22 | 0.585 | 0.994 | 120.86 | 33.2 |
| 12.5 | -0.53 | -0.50 | -0.72 | 0.98 | 0.89 | 0.96 | 0.512 | 0.920 | 116.55 | 34.6 |
| 13.0 | -0.40 | -0.28 | -0.49 | 0.79 | 0.79 | 0.81 | 0.498 | 0.798 | 105.20 | 30.9 |
| 13.5 | -0.26 | -0.07 | -0.39 | 0.73 | 0.80 | 0.71 | 0.521 | 0.715 | 97.82 | 26.6 |
| 14.0 | -0.22 | -0.16 | -0.28 | 0.65 | 0.74 | 0.62 | 0.491 | 0.681 | 96.66 | 27.1 |
| 14.5 | -0.10 | -0.09 | -0.15 | 0.56 | 0.61 | 0.51 | 0.480 | 0.586 | 86.16 | 24.4 |
| 15.0 | -0.01 | -0.02 | -0.04 | 0.51 | 0.54 | 0.44 | 0.489 | 0.511 | 77.62 | 21.2 |
| 15.5 | 0.05 | 0.12 | 0.05 | 0.48 | 0.47 | 0.42 | 0.518 | 0.439 | 68.96 | 17.1 |
| 16.0 | 0.09 | 0.20 | 0.14 | 0.40 | 0.47 | 0.40 | 0.544 | 0.388 | 62.93 | 14.4 |
| 16.5 | 0.20 | 0.21 | 0.22 | 0.37 | 0.44 | 0.35 | 0.570 | 0.340 | 56.90 | 11.7 |
| 17.0 | 0.25 | 0.23 | 0.28 | 0.33 | 0.42 | 0.32 | 0.586 | 0.303 | 52.24 | 10.1 |
| 17.5 | 0.31 | 0.26 | 0.35 | 0.28 | 0.30 | 0.29 | 0.605 | 0.240 | 42.57 | 8.2 |
| 18.0 | 0.38 | 0.38 | 0.43 | 0.26 | 0.26 | 0.26 | 0.661 | 0.196 | 35.82 | 5.5 |
| 18.5 | 0.46 | 0.46 | 0.50 | 0.22 | 0.23 | 0.27 | 0.708 | 0.168 | 31.53 | 3.9 |
| 19.0 | 0.54 | 0.55 | 0.57 | 0.21 | 0.23 | 0.24 | 0.758 | 0.148 | 28.41 | 2.6 |
| 19.5 | 0.64 | 0.63 | 0.66 | 0.18 | 0.20 | 0.23 | 0.812 | 0.126 | 24.82 | 1.6 |
| 20.0 | 0.74 | 0.73 | 0.76 | 0.24 | 0.23 | 0.26 | 0.875 | 0.138 | 28.02 | 1.0 |
| 20.5 | 0.83 | 0.84 | 0.84 | 0.21 | 0.22 | 0.27 | 0.924 | 0.127 | 26.48 | 0.6 |

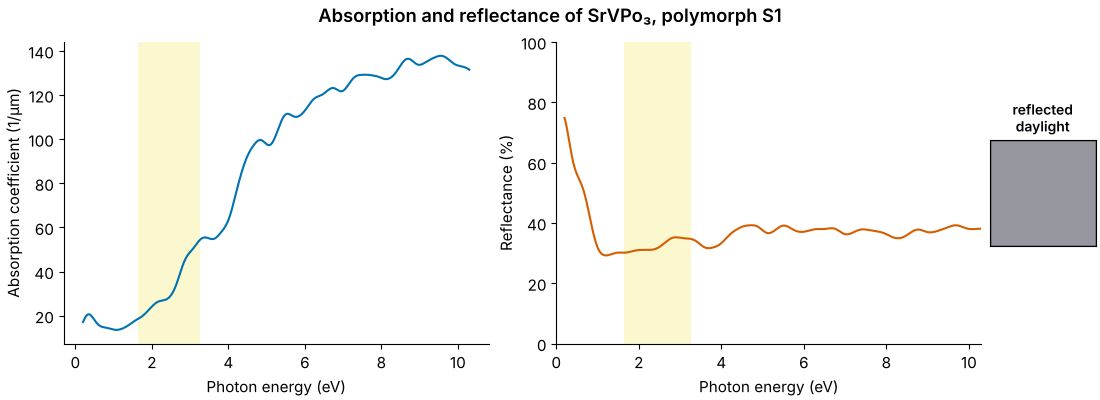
The absorption coefficient of the mean permittivity (left), and the reflectance face on as a mean over polarisations, smoothed by 0.05 eV (middle). Yellow marks the visible range. The square is the colour of reflected daylight.

Reflected daylight has the CIELAB coordinates L* 63, a* 2, b* -4, which is grey.

These are the most prominent peaks of the mean ε₂ between bands below 10 eV, after smoothing by 0.1 eV.

| Energy (eV) | ε₂ |
| --- | --- |
| 2.94 | 9.35 |
| 4.40 | 10.09 |

### Energy loss and films

A fast electron loses energy in proportion to −Im(1/ε), which peaks at a plasmon, where ε₁ passes through zero. A peak at which ε₁ stays far from zero comes from transitions between bands, and the main plasmon can lie above the range shown. Local fields, which are left out, move such peaks.

A free-standing film of thickness d passes the share |(1 − r²) e^(iδ) / (1 − r² e^(2iδ))|² of the light, with r = (√ε − 1)/(√ε + 1) and δ = 2π √ε d/λ. The table gives it in %, for the mean permittivity.

| Wavelength (nm) | 5 nm | 20 nm | 50 nm |
| --- | --- | --- | --- |
| 193 | 46.0 | 8.1 | 0.2 |
| 248 | 44.6 | 9.6 | 0.6 |
| 355 | 54.0 | 17.4 | 4.1 |
| 405 | 53.4 | 17.1 | 4.7 |
| 486 | 63.2 | 24.0 | 11.0 |
| 589 | 69.1 | 29.7 | 13.2 |
| 656 | 72.1 | 32.9 | 14.9 |
| 1064 | 82.8 | 50.2 | 24.9 |
| 1550 | 84.4 | 54.5 | 28.2 |
| 2500 | 83.8 | 51.9 | 23.8 |

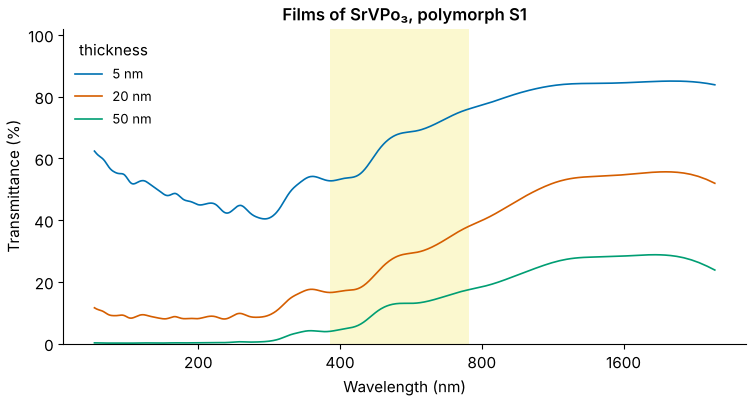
The transmittance of free-standing films of fine grains. Yellow marks the visible range.

### Error bars

Each value was found again on each mesh alone. Its error bar is their standard deviation. The meshes are close to each other, and all have the same count along a₃, so that covers only part of the sampling's error, and not the smearing, the functional or the assumed damping. Every mesh has the carriers' plasma energies, whose own error is left out.

|  | Value | 2×2×2 | 3×3×2 | 4×3×2 | ± |
| --- | --- | --- | --- | --- | --- |
| Plasma edge along x, where ε₁ first rises through zero (eV) | 0.38 | 0.38 | 0.41 | 0.35 | 0.03 |
| Plasma edge along y, where ε₁ first rises through zero (eV) | 0.97 | 1.04 | 0.96 | 0.92 | 0.06 |
| Plasma edge along z, where ε₁ first rises through zero (eV) | 0.33 | 0.33 | 0.34 | 0.32 | 0.01 |
| Reflectance at 193 nm (%) | 37.9 | 41.8 | 35.8 | 36.7 | 3.2 |
| Reflectance at 450 nm (%) | 34.8 | 36.6 | 33.8 | 34.0 | 1.6 |
| Reflectance at 589 nm (%) | 31.1 | 28.7 | 32.8 | 31.6 | 2.1 |
| Reflectance at 1550 nm (%) | 42.9 | 44.1 | 45.3 | 41.5 | 2.0 |

### Limits

n, k, α, the loss function and the films use the plain mean of ε, which is rough wherever ε₁ has unlike signs along the axes.

Further known sources of error: the limited number of empty bands.
